# The search for the structures of Er3Bi8Sb (part 2 of 2)

Er3Bi8Sb is treated as an alloy, with no charges. A search relaxed 41986 starts, in cells of up to 60 atoms, and found 3710 distinct states, numbered from the lowest. These energies come from a learned interatomic potential, not from DFT, and are for static structures at zero pressure. They are in meV per atom above the lowest state. A structure is given by its space group, its conventional cell in Å and degrees, and one atom of each site, with its Wyckoff position and fractional coordinates. Wave vectors and meshes refer to the primitive cell that was calculated, which isn't always the one printed. An atom's neighbours are those within 1.2 times the distance of its nearest, with each distance scaled by the two atoms' covalent radii, and any within the sum of those radii.

## The low-lying structures

S18, with 48 atoms in the cell that was calculated:
Cm; a 20.645, b 8.461, c 19.371, α 90.0, β 121.6, γ 90.0
Er 2a 0.121 0.500 0.625
Er 2a 0.136 0.000 0.867
Er 4b 0.398 0.745 0.915
Er 4b 0.621 0.750 0.132
Er 2a 0.847 0.000 0.075
Er 4b 0.840 0.245 0.353
Er 2a 0.123 0.000 0.626
Er 2a 0.136 0.500 0.866
Er 2a 0.846 0.500 0.076
Bi 2a 0.954 0.000 0.661
Bi 2a 0.938 0.500 0.814
Bi 2a 0.942 0.500 0.488
Bi 4b 0.269 0.250 0.689
Bi 4b 0.087 0.249 0.724
Bi 4b 0.060 0.750 0.931
Bi 2a 0.263 0.000 0.811
Bi 4b 0.825 0.749 0.519
Bi 4b 0.054 0.251 0.469
Bi 2a 0.712 0.500 0.271
Bi 2a 0.683 0.000 0.056
Bi 4b 0.988 0.751 0.179
Bi 4b 0.161 0.742 0.356
Bi 4b 0.809 0.750 0.178
Bi 2a 0.941 0.500 0.292
Bi 2a 0.955 0.500 0.662
Bi 2a 0.939 0.000 0.813
Bi 2a 0.945 0.000 0.490
Bi 2a 0.261 0.500 0.809
Bi 2a 0.198 0.000 0.509
Bi 2a 0.683 0.500 0.056
Bi 2a 0.942 0.000 0.293
Bi 2a 0.201 0.500 0.513
Bi 2a 0.988 0.500 0.051
Sb 4b 0.264 0.750 0.945
Sb 2a 0.988 0.000 0.054
Sb 2a 0.710 0.000 0.269
Er has 9 to 13 neighbours at 3.05–4.24 Å (uncounted ones from 3.73); Bi has 5 to 9 neighbours at 3.11–3.98 Å (uncounted ones from 3.33); Sb has 5 to 7 neighbours at 3.05–3.21 Å.
Volume 30.04 Å³/atom. Energy +13.7 meV/atom.

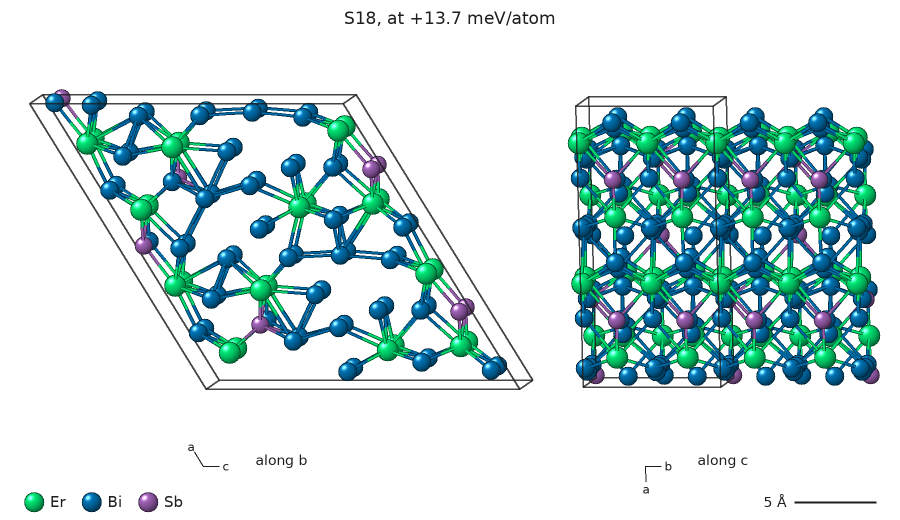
S18, at +13.7 meV/atom, seen along b (left) and along c (right), with its conventional cell outlined.

S19, with 48 atoms in the cell that was calculated:
P1; a 8.469, b 11.158, c 16.845, α 94.7, β 97.2, γ 112.3
Er 0.942 0.528 0.367
Er 0.472 0.705 0.135
Er 0.952 0.193 0.082
Er 0.478 0.362 0.872
Er 0.511 0.890 0.918
Er 0.802 0.103 0.639
Er 0.443 0.528 0.367
Er 0.973 0.704 0.137
Er 0.454 0.193 0.082
Er 0.993 0.362 0.872
Er 0.011 0.890 0.916
Er 0.293 0.102 0.639
Bi 0.616 0.885 0.354
Bi 0.099 0.492 0.060
Bi 0.648 0.031 0.183
Bi 0.114 0.796 0.526
Bi 0.045 0.269 0.301
Bi 0.746 0.683 0.276
Bi 0.791 0.877 0.058
Bi 0.829 0.392 0.185
Bi 0.350 0.286 0.481
Bi 0.249 0.567 0.516
Bi 0.983 0.456 0.655
Bi 0.625 0.679 0.820
Bi 0.118 0.884 0.353
Bi 0.665 0.292 0.732
Bi 0.474 0.456 0.655
Bi 0.953 0.880 0.705
Bi 0.489 0.060 0.490
Bi 0.596 0.492 0.060
Bi 0.148 0.032 0.183
Bi 0.617 0.796 0.526
Bi 0.546 0.269 0.301
Bi 0.247 0.681 0.276
Bi 0.288 0.877 0.058
Bi 0.329 0.392 0.185
Bi 0.850 0.287 0.481
Bi 0.748 0.564 0.517
Bi 0.314 0.042 0.820
Bi 0.137 0.679 0.820
Bi 0.812 0.042 0.820
Bi 0.988 0.059 0.487
Bi 0.453 0.882 0.704
Bi 0.865 0.588 0.936
Sb 0.173 0.197 0.952
Sb 0.674 0.200 0.951
Sb 0.165 0.293 0.730
Sb 0.366 0.590 0.938
Er has 10 to 12 neighbours at 3.04–4.25 Å (uncounted ones from 3.83); Bi has 4 to 8 neighbours at 3.06–3.89 Å (uncounted ones from 3.29); Sb has 5 to 8 neighbours at 3.04–3.33 Å (uncounted ones from 3.29).
Volume 30.13 Å³/atom. Energy +13.7 meV/atom.

S20, with 48 atoms in the cell that was calculated:
P1; a 8.456, b 11.178, c 16.825, α 79.8, β 82.8, γ 67.8
Er 0.509 0.454 0.367
Er 0.142 0.279 0.140
Er 0.661 0.794 0.087
Er 0.295 0.622 0.872
Er 0.291 0.096 0.922
Er 0.716 0.884 0.641
Er 0.002 0.453 0.368
Er 0.657 0.280 0.140
Er 0.150 0.795 0.087
Er 0.795 0.623 0.872
Er 0.802 0.092 0.923
Er 0.229 0.883 0.640
Bi 0.689 0.104 0.357
Bi 0.812 0.496 0.062
Bi 0.801 0.957 0.186
Bi 0.595 0.191 0.529
Bi 0.640 0.717 0.303
Bi 0.981 0.593 0.188
Bi 0.355 0.698 0.483
Bi 0.233 0.423 0.517
Bi 0.891 0.530 0.656
Bi 0.444 0.783 0.956
Bi 0.471 0.301 0.819
Bi 0.178 0.103 0.356
Bi 0.043 0.696 0.731
Bi 0.401 0.528 0.657
Bi 0.846 0.104 0.705
Bi 0.989 0.925 0.492
Bi 0.312 0.492 0.064
Bi 0.299 0.955 0.184
Bi 0.099 0.190 0.528
Bi 0.141 0.715 0.303
Bi 0.354 0.302 0.277
Bi 0.503 0.111 0.061
Bi 0.480 0.595 0.187
Bi 0.853 0.699 0.482
Bi 0.735 0.419 0.519
Bi 0.646 0.944 0.824
Bi 0.142 0.396 0.938
Bi 0.967 0.303 0.818
Bi 0.147 0.943 0.823
Bi 0.488 0.928 0.489
Bi 0.345 0.105 0.707
Bi 0.643 0.395 0.939
Sb 0.854 0.301 0.279
Sb 0.007 0.104 0.063
Sb 0.944 0.785 0.953
Sb 0.545 0.692 0.732
Er has 9 to 11 neighbours at 3.06–4.16 Å (uncounted ones from 3.80); Bi has 4 to 9 neighbours at 3.06–3.86 Å (uncounted ones from 3.30); Sb has 5 to 7 neighbours at 3.06–3.18 Å.
Volume 30.13 Å³/atom. Energy +13.9 meV/atom.

S21, with 48 atoms in the cell that was calculated:
P1; a 8.457, b 11.178, c 16.828, α 79.8, β 82.8, γ 67.8
Er 0.079 0.454 0.366
Er 0.728 0.279 0.139
Er 0.239 0.793 0.087
Er 0.867 0.622 0.871
Er 0.870 0.095 0.921
Er 0.306 0.884 0.640
Er 0.590 0.453 0.367
Er 0.229 0.280 0.138
Er 0.729 0.796 0.086
Er 0.381 0.623 0.871
Er 0.381 0.093 0.922
Er 0.796 0.883 0.640
Bi 0.769 0.103 0.355
Bi 0.391 0.493 0.062
Bi 0.379 0.956 0.185
Bi 0.177 0.191 0.528
Bi 0.719 0.716 0.302
Bi 0.560 0.592 0.187
Bi 0.932 0.699 0.482
Bi 0.814 0.420 0.518
Bi 0.477 0.530 0.654
Bi 0.024 0.781 0.954
Bi 0.547 0.303 0.817
Bi 0.255 0.104 0.356
Bi 0.122 0.696 0.732
Bi 0.972 0.529 0.656
Bi 0.424 0.106 0.705
Bi 0.567 0.928 0.488
Bi 0.890 0.494 0.062
Bi 0.879 0.955 0.184
Bi 0.674 0.191 0.528
Bi 0.220 0.716 0.302
Bi 0.432 0.302 0.278
Bi 0.084 0.109 0.059
Bi 0.059 0.594 0.186
Bi 0.434 0.700 0.481
Bi 0.312 0.424 0.515
Bi 0.726 0.942 0.821
Bi 0.721 0.394 0.938
Bi 0.047 0.301 0.818
Bi 0.226 0.944 0.823
Bi 0.068 0.925 0.491
Bi 0.925 0.103 0.705
Bi 0.221 0.396 0.936
Sb 0.934 0.301 0.276
Sb 0.584 0.105 0.062
Sb 0.521 0.786 0.953
Sb 0.624 0.692 0.730
Er has 10 or 11 neighbours at 3.05–4.24 Å (uncounted ones from 3.80); Bi has 4 to 9 neighbours at 3.06–3.86 Å (uncounted ones from 3.29); Sb has 5 to 7 neighbours at 3.05–3.18 Å.
Volume 30.13 Å³/atom. Energy +13.9 meV/atom.

S22, with 48 atoms in the cell that was calculated:
P1; a 8.472, b 11.163, c 16.825, α 79.8, β 82.8, γ 67.7
Er 0.080 0.460 0.368
Er 0.719 0.283 0.136
Er 0.240 0.792 0.086
Er 0.866 0.623 0.871
Er 0.869 0.096 0.921
Er 0.305 0.884 0.640
Er 0.582 0.458 0.368
Er 0.235 0.284 0.135
Er 0.728 0.796 0.087
Er 0.379 0.624 0.874
Er 0.379 0.095 0.922
Er 0.796 0.883 0.640
Bi 0.764 0.103 0.355
Bi 0.377 0.958 0.184
Bi 0.176 0.192 0.528
Bi 0.719 0.717 0.301
Bi 0.932 0.306 0.275
Bi 0.557 0.592 0.186
Bi 0.931 0.700 0.484
Bi 0.813 0.421 0.518
Bi 0.477 0.530 0.656
Bi 0.021 0.783 0.954
Bi 0.546 0.304 0.818
Bi 0.259 0.104 0.356
Bi 0.122 0.696 0.733
Bi 0.969 0.528 0.658
Bi 0.423 0.106 0.705
Bi 0.567 0.928 0.488
Bi 0.889 0.495 0.062
Bi 0.878 0.957 0.183
Bi 0.674 0.191 0.528
Bi 0.217 0.719 0.301
Bi 0.430 0.304 0.278
Bi 0.082 0.111 0.060
Bi 0.062 0.594 0.185
Bi 0.432 0.700 0.483
Bi 0.311 0.424 0.518
Bi 0.725 0.944 0.821
Bi 0.717 0.396 0.939
Bi 0.046 0.303 0.820
Bi 0.224 0.945 0.823
Bi 0.066 0.927 0.491
Bi 0.924 0.104 0.706
Bi 0.221 0.399 0.938
Sb 0.390 0.496 0.062
Sb 0.585 0.105 0.062
Sb 0.521 0.788 0.954
Sb 0.622 0.694 0.731
Er has 10 to 12 neighbours at 3.04–4.24 Å (uncounted ones from 3.83); Bi has 4 to 8 neighbours at 3.05–3.89 Å (uncounted ones from 3.30); Sb has 5 to 8 neighbours at 3.04–3.23 Å (uncounted ones from 3.30).
Volume 30.12 Å³/atom. Energy +13.9 meV/atom.

S23, with 48 atoms in the cell that was calculated:
P1; a 8.467, b 11.159, c 16.840, α 94.7, β 97.2, γ 112.3
Er 0.944 0.536 0.370
Er 0.472 0.715 0.136
Er 0.961 0.200 0.089
Er 0.478 0.372 0.874
Er 0.509 0.895 0.925
Er 0.804 0.108 0.644
Er 0.447 0.537 0.371
Er 0.980 0.713 0.138
Er 0.452 0.198 0.089
Er 0.000 0.372 0.874
Er 0.020 0.899 0.923
Er 0.296 0.109 0.643
Bi 0.620 0.892 0.358
Bi 0.102 0.499 0.063
Bi 0.649 0.038 0.186
Bi 0.118 0.802 0.531
Bi 0.049 0.276 0.304
Bi 0.749 0.691 0.278
Bi 0.794 0.885 0.062
Bi 0.832 0.400 0.188
Bi 0.353 0.294 0.485
Bi 0.251 0.573 0.520
Bi 0.984 0.462 0.658
Bi 0.630 0.689 0.824
Bi 0.120 0.890 0.359
Bi 0.668 0.298 0.736
Bi 0.477 0.464 0.659
Bi 0.955 0.886 0.710
Bi 0.680 0.213 0.956
Bi 0.492 0.066 0.494
Bi 0.599 0.500 0.064
Bi 0.152 0.038 0.188
Bi 0.620 0.803 0.530
Bi 0.549 0.276 0.305
Bi 0.250 0.689 0.279
Bi 0.333 0.401 0.190
Bi 0.852 0.293 0.485
Bi 0.750 0.570 0.520
Bi 0.317 0.050 0.825
Bi 0.139 0.686 0.823
Bi 0.815 0.049 0.826
Bi 0.991 0.066 0.491
Bi 0.456 0.888 0.708
Bi 0.868 0.596 0.939
Sb 0.177 0.205 0.956
Sb 0.294 0.890 0.064
Sb 0.167 0.299 0.732
Sb 0.369 0.598 0.941
Er has 10 to 12 neighbours at 3.05–4.25 Å (uncounted ones from 3.85); Bi has 4 to 8 neighbours at 3.06–3.89 Å (uncounted ones from 3.30); Sb has 5 to 8 neighbours at 3.05–3.31 Å (uncounted ones from 3.30).
Volume 30.12 Å³/atom. Energy +14.0 meV/atom.

S24, with 48 atoms in the cell that was calculated:
P1; a 8.454, b 11.162, c 17.035, α 85.3, β 75.6, γ 67.8
Er 0.999 0.616 0.373
Er 0.731 0.406 0.137
Er 0.260 0.881 0.087
Er 0.253 0.111 0.872
Er 0.227 0.618 0.926
Er 0.758 0.332 0.647
Er 0.509 0.616 0.373
Er 0.223 0.406 0.137
Er 0.769 0.882 0.087
Er 0.761 0.111 0.872
Er 0.726 0.617 0.926
Er 0.259 0.332 0.647
Bi 0.709 0.251 0.340
Bi 0.372 0.062 0.188
Bi 0.042 0.400 0.512
Bi 0.667 0.851 0.312
Bi 0.617 0.190 0.072
Bi 0.547 0.715 0.189
Bi 0.440 0.134 0.482
Bi 0.663 0.641 0.531
Bi 0.057 0.152 0.730
Bi 0.370 0.311 0.946
Bi 0.940 0.797 0.823
Bi 0.944 0.961 0.644
Bi 0.117 0.439 0.824
Bi 0.446 0.963 0.642
Bi 0.849 0.591 0.709
Bi 0.198 0.250 0.339
Bi 0.872 0.065 0.189
Bi 0.542 0.401 0.512
Bi 0.169 0.848 0.312
Bi 0.385 0.450 0.277
Bi 0.118 0.189 0.071
Bi 0.045 0.714 0.191
Bi 0.311 0.888 0.487
Bi 0.164 0.640 0.529
Bi 0.557 0.152 0.732
Bi 0.869 0.312 0.947
Bi 0.438 0.797 0.822
Bi 0.349 0.590 0.708
Bi 0.811 0.888 0.487
Bi 0.941 0.132 0.484
Bi 0.616 0.440 0.824
Bi 0.561 0.926 0.950
Sb 0.429 0.582 0.057
Sb 0.886 0.448 0.277
Sb 0.064 0.921 0.948
Sb 0.928 0.584 0.056
Er has 8 to 12 neighbours at 3.05–4.16 Å (uncounted ones from 3.75); Bi has 5 to 9 neighbours at 3.08–4.07 Å (uncounted ones from 3.32); Sb has 5 to 7 neighbours at 3.05–3.21 Å.
Volume 30.03 Å³/atom. Energy +14.1 meV/atom.

S25, with 48 atoms in the cell that was calculated:
P1; a 8.468, b 11.158, c 16.846, α 79.8, β 82.8, γ 67.7
Er 0.513 0.464 0.371
Er 0.161 0.287 0.138
Er 0.668 0.799 0.086
Er 0.305 0.630 0.876
Er 0.307 0.103 0.922
Er 0.728 0.889 0.643
Er 0.015 0.464 0.371
Er 0.660 0.287 0.141
Er 0.168 0.799 0.086
Er 0.805 0.630 0.876
Er 0.809 0.100 0.920
Er 0.239 0.889 0.643
Bi 0.195 0.107 0.358
Bi 0.321 0.500 0.064
Bi 0.812 0.960 0.187
Bi 0.607 0.197 0.530
Bi 0.651 0.723 0.304
Bi 0.865 0.311 0.280
Bi 0.015 0.115 0.062
Bi 0.992 0.600 0.189
Bi 0.365 0.705 0.485
Bi 0.245 0.428 0.521
Bi 0.412 0.536 0.659
Bi 0.981 0.313 0.823
Bi 0.697 0.108 0.357
Bi 0.055 0.702 0.734
Bi 0.901 0.536 0.659
Bi 0.857 0.110 0.709
Bi 0.000 0.932 0.493
Bi 0.825 0.500 0.064
Bi 0.312 0.961 0.186
Bi 0.109 0.196 0.530
Bi 0.152 0.724 0.304
Bi 0.363 0.309 0.280
Bi 0.518 0.115 0.062
Bi 0.492 0.599 0.189
Bi 0.865 0.705 0.485
Bi 0.746 0.426 0.520
Bi 0.159 0.950 0.824
Bi 0.472 0.313 0.823
Bi 0.656 0.950 0.824
Bi 0.500 0.933 0.490
Bi 0.356 0.112 0.708
Bi 0.653 0.402 0.941
Sb 0.453 0.794 0.955
Sb 0.953 0.793 0.955
Sb 0.556 0.698 0.735
Sb 0.152 0.403 0.941
Er has 10 to 12 neighbours at 3.05–4.25 Å (uncounted ones from 3.82); Bi has 4 to 8 neighbours at 3.05–3.89 Å (uncounted ones from 3.29); Sb has 5 to 8 neighbours at 3.05–3.35 Å (uncounted ones from 3.29).
Volume 30.13 Å³/atom. Energy +14.2 meV/atom.

S26, with 48 atoms in the cell that was calculated:
P1; a 8.456, b 11.179, c 16.825, α 94.7, β 97.2, γ 112.2
Er 0.626 0.552 0.369
Er 0.662 0.726 0.141
Er 0.648 0.213 0.090
Er 0.674 0.383 0.874
Er 0.707 0.914 0.925
Er 0.478 0.122 0.643
Er 0.137 0.553 0.370
Er 0.162 0.727 0.142
Er 0.135 0.210 0.089
Er 0.174 0.384 0.874
Er 0.194 0.910 0.924
Er 0.992 0.123 0.642
Bi 0.311 0.903 0.358
Bi 0.285 0.512 0.065
Bi 0.335 0.051 0.186
Bi 0.302 0.816 0.530
Bi 0.234 0.290 0.305
Bi 0.018 0.413 0.190
Bi 0.537 0.307 0.484
Bi 0.934 0.582 0.519
Bi 0.171 0.478 0.659
Bi 0.364 0.223 0.958
Bi 0.818 0.703 0.820
Bi 0.797 0.902 0.359
Bi 0.851 0.310 0.733
Bi 0.661 0.476 0.658
Bi 0.141 0.901 0.709
Bi 0.175 0.078 0.490
Bi 0.786 0.512 0.065
Bi 0.835 0.049 0.188
Bi 0.806 0.815 0.531
Bi 0.735 0.290 0.305
Bi 0.935 0.704 0.281
Bi 0.477 0.897 0.062
Bi 0.516 0.411 0.189
Bi 0.039 0.308 0.485
Bi 0.437 0.587 0.521
Bi 0.501 0.062 0.826
Bi 0.053 0.610 0.940
Bi 0.323 0.705 0.821
Bi 0.001 0.063 0.824
Bi 0.677 0.081 0.494
Bi 0.641 0.903 0.707
Bi 0.554 0.611 0.940
Sb 0.436 0.705 0.280
Sb 0.980 0.900 0.065
Sb 0.863 0.221 0.955
Sb 0.354 0.314 0.734
Er has 9 to 11 neighbours at 3.06–4.23 Å (uncounted ones from 3.80); Bi has 4 to 9 neighbours at 3.06–3.86 Å (uncounted ones from 3.29); Sb has 5 to 7 neighbours at 3.06–3.18 Å.
Volume 30.13 Å³/atom. Energy +14.2 meV/atom.

S27, with 48 atoms in the cell that was calculated:
P1; a 8.472, b 11.163, c 16.825, α 94.7, β 97.2, γ 112.3
Er 0.129 0.548 0.371
Er 0.151 0.724 0.138
Er 0.647 0.215 0.088
Er 0.173 0.384 0.874
Er 0.705 0.913 0.925
Er 0.478 0.122 0.643
Er 0.628 0.546 0.371
Er 0.666 0.724 0.138
Er 0.135 0.211 0.090
Er 0.673 0.383 0.877
Er 0.193 0.909 0.924
Er 0.991 0.125 0.643
Bi 0.306 0.904 0.358
Bi 0.334 0.050 0.186
Bi 0.804 0.815 0.532
Bi 0.232 0.290 0.303
Bi 0.933 0.703 0.281
Bi 0.518 0.413 0.188
Bi 0.536 0.306 0.486
Bi 0.435 0.586 0.520
Bi 0.659 0.477 0.659
Bi 0.361 0.222 0.958
Bi 0.321 0.704 0.823
Bi 0.800 0.902 0.359
Bi 0.850 0.311 0.734
Bi 0.172 0.478 0.660
Bi 0.140 0.901 0.709
Bi 0.174 0.079 0.491
Bi 0.284 0.512 0.065
Bi 0.833 0.049 0.188
Bi 0.300 0.815 0.530
Bi 0.732 0.287 0.304
Bi 0.432 0.701 0.278
Bi 0.475 0.896 0.062
Bi 0.014 0.415 0.189
Bi 0.037 0.307 0.486
Bi 0.933 0.582 0.521
Bi 0.500 0.062 0.826
Bi 0.555 0.610 0.942
Bi 0.817 0.703 0.821
Bi 0.000 0.063 0.824
Bi 0.675 0.080 0.494
Bi 0.640 0.903 0.708
Bi 0.049 0.609 0.941
Sb 0.784 0.511 0.064
Sb 0.980 0.903 0.064
Sb 0.863 0.220 0.956
Sb 0.354 0.314 0.736
Er has 9 to 12 neighbours at 3.05–4.24 Å (uncounted ones from 3.83); Bi has 4 to 9 neighbours at 3.05–3.89 Å (uncounted ones from 3.30); Sb has 5 to 8 neighbours at 3.05–3.23 Å (uncounted ones from 3.30).
Volume 30.12 Å³/atom. Energy +14.3 meV/atom.

S28, with 48 atoms in the cell that was calculated:
P1; a 8.474, b 11.169, c 16.831, α 79.7, β 82.8, γ 67.7
Er 0.082 0.455 0.361
Er 0.734 0.279 0.139
Er 0.235 0.789 0.084
Er 0.874 0.624 0.874
Er 0.879 0.092 0.916
Er 0.304 0.885 0.636
Er 0.593 0.452 0.365
Er 0.225 0.282 0.140
Er 0.743 0.790 0.084
Er 0.375 0.623 0.874
Er 0.380 0.092 0.917
Er 0.803 0.885 0.636
Bi 0.772 0.099 0.354
Bi 0.392 0.491 0.062
Bi 0.382 0.954 0.181
Bi 0.180 0.189 0.523
Bi 0.220 0.709 0.297
Bi 0.437 0.300 0.276
Bi 0.585 0.109 0.059
Bi 0.563 0.592 0.184
Bi 0.936 0.696 0.479
Bi 0.819 0.418 0.516
Bi 0.477 0.527 0.652
Bi 0.549 0.304 0.816
Bi 0.263 0.099 0.352
Bi 0.626 0.693 0.730
Bi 0.979 0.527 0.653
Bi 0.427 0.104 0.703
Bi 0.571 0.925 0.486
Bi 0.895 0.492 0.062
Bi 0.883 0.953 0.182
Bi 0.678 0.190 0.525
Bi 0.731 0.711 0.297
Bi 0.087 0.107 0.058
Bi 0.438 0.697 0.478
Bi 0.315 0.420 0.513
Bi 0.126 0.694 0.730
Bi 0.729 0.942 0.819
Bi 0.724 0.394 0.937
Bi 0.049 0.303 0.817
Bi 0.230 0.942 0.819
Bi 0.073 0.922 0.486
Bi 0.928 0.103 0.703
Bi 0.224 0.394 0.936
Sb 0.024 0.786 0.951
Sb 0.524 0.786 0.953
Sb 0.936 0.298 0.277
Sb 0.063 0.591 0.182
Er has 11 or 12 neighbours at 3.05–4.25 Å (uncounted ones from 3.95); Bi has 4 to 8 neighbours at 3.06–3.97 Å (uncounted ones from 3.31); Sb has 5 to 8 neighbours at 3.05–3.37 Å (uncounted ones from 3.31).
Volume 30.15 Å³/atom. Energy +14.3 meV/atom.

S29, with 48 atoms in the cell that was calculated:
P1; a 8.446, b 11.183, c 16.846, α 79.7, β 82.8, γ 67.8
Er 0.087 0.449 0.366
Er 0.227 0.282 0.144
Er 0.739 0.794 0.087
Er 0.367 0.623 0.872
Er 0.376 0.096 0.918
Er 0.297 0.885 0.640
Er 0.588 0.450 0.366
Er 0.727 0.283 0.143
Er 0.230 0.794 0.087
Er 0.882 0.623 0.872
Er 0.877 0.095 0.919
Er 0.806 0.884 0.640
Bi 0.762 0.103 0.356
Bi 0.891 0.495 0.063
Bi 0.879 0.957 0.186
Bi 0.175 0.191 0.527
Bi 0.722 0.713 0.303
Bi 0.083 0.111 0.061
Bi 0.061 0.593 0.188
Bi 0.934 0.699 0.480
Bi 0.813 0.423 0.517
Bi 0.470 0.531 0.655
Bi 0.524 0.782 0.955
Bi 0.047 0.305 0.818
Bi 0.265 0.102 0.355
Bi 0.623 0.695 0.732
Bi 0.979 0.531 0.655
Bi 0.425 0.104 0.705
Bi 0.567 0.927 0.491
Bi 0.391 0.494 0.063
Bi 0.380 0.955 0.184
Bi 0.677 0.191 0.528
Bi 0.222 0.713 0.303
Bi 0.583 0.111 0.061
Bi 0.560 0.595 0.187
Bi 0.434 0.699 0.480
Bi 0.314 0.421 0.516
Bi 0.226 0.944 0.822
Bi 0.222 0.394 0.939
Bi 0.547 0.305 0.818
Bi 0.727 0.944 0.822
Bi 0.068 0.927 0.488
Bi 0.925 0.106 0.705
Bi 0.721 0.397 0.938
Sb 0.934 0.299 0.279
Sb 0.021 0.788 0.954
Sb 0.434 0.300 0.279
Sb 0.124 0.694 0.730
Er has 10 to 12 neighbours at 3.05–4.24 Å (uncounted ones from 3.88); Bi has 4 to 9 neighbours at 3.06–3.88 Å (uncounted ones from 3.30); Sb has 5 or 6 neighbours at 3.05–3.15 Å.
Volume 30.14 Å³/atom. Energy +14.4 meV/atom.

S30, with 24 atoms in the cell that was calculated:
Cm; a 33.383, b 4.221, c 10.361, α 90.0, β 98.0, γ 90.0
Er 2a 0.465 0.000 0.457
Er 2a 0.083 0.500 0.277
Er 2a 0.105 0.000 0.794
Er 2a 0.216 0.000 0.619
Er 2a 0.188 0.500 0.093
Er 2a 0.328 0.000 0.879
Bi 2a 0.471 0.000 0.104
Bi 2a 0.119 0.000 0.494
Bi 2a 0.057 0.500 0.957
Bi 2a 0.385 0.000 0.190
Bi 2a 0.499 0.500 0.718
Bi 2a 0.012 0.000 0.303
Bi 2a 0.056 0.500 0.592
Bi 2a 0.408 0.000 0.699
Bi 2a 0.391 0.500 0.422
Bi 2a 0.322 0.000 0.528
Bi 2a 0.173 0.500 0.779
Bi 2a 0.241 0.000 0.298
Bi 2a 0.297 0.500 0.102
Bi 2a 0.404 0.500 0.926
Bi 2a 0.238 0.000 0.941
Bi 2a 0.182 0.500 0.394
Sb 2a 0.119 0.000 0.103
Sb 2a 0.285 0.500 0.692
Er has 9 or 12 neighbours at 3.10–4.22 Å (uncounted ones from 3.90); Bi has 4 to 9 neighbours at 3.07–3.90 Å (uncounted ones from 3.32); Sb has 6 or 7 neighbours at 3.07–3.19 Å.
Volume 30.12 Å³/atom. Energy +14.5 meV/atom.

S31, with 48 atoms in the cell that was calculated:
P1; a 8.445, b 11.189, c 16.831, α 94.8, β 97.2, γ 112.2
Er 0.971 0.544 0.372
Er 0.999 0.715 0.145
Er 0.970 0.202 0.091
Er 0.510 0.374 0.873
Er 0.032 0.901 0.922
Er 0.321 0.118 0.646
Er 0.460 0.542 0.371
Er 0.491 0.714 0.144
Er 0.481 0.203 0.091
Er 0.003 0.374 0.873
Er 0.534 0.904 0.923
Er 0.823 0.119 0.646
Bi 0.633 0.894 0.361
Bi 0.118 0.501 0.065
Bi 0.668 0.040 0.190
Bi 0.137 0.807 0.532
Bi 0.068 0.281 0.307
Bi 0.311 0.888 0.063
Bi 0.852 0.404 0.192
Bi 0.873 0.298 0.485
Bi 0.270 0.577 0.523
Bi 0.500 0.468 0.660
Bi 0.199 0.215 0.958
Bi 0.155 0.695 0.821
Bi 0.144 0.895 0.359
Bi 0.000 0.468 0.660
Bi 0.976 0.895 0.709
Bi 0.010 0.069 0.494
Bi 0.620 0.503 0.066
Bi 0.170 0.042 0.188
Bi 0.639 0.807 0.533
Bi 0.570 0.283 0.307
Bi 0.768 0.694 0.282
Bi 0.811 0.886 0.064
Bi 0.350 0.402 0.190
Bi 0.371 0.298 0.486
Bi 0.769 0.575 0.520
Bi 0.336 0.055 0.826
Bi 0.888 0.602 0.941
Bi 0.653 0.695 0.821
Bi 0.835 0.055 0.826
Bi 0.511 0.073 0.495
Bi 0.476 0.895 0.708
Bi 0.387 0.601 0.941
Sb 0.270 0.696 0.283
Sb 0.687 0.305 0.734
Sb 0.696 0.211 0.957
Sb 0.188 0.306 0.736
Er has 10 to 12 neighbours at 3.06–4.24 Å (uncounted ones from 3.82); Bi has 4 to 9 neighbours at 3.06–3.82 Å (uncounted ones from 3.29); Sb has 5 or 6 neighbours at 3.06–3.15 Å.
Volume 30.13 Å³/atom. Energy +14.7 meV/atom.

S32, with 48 atoms in the cell that was calculated:
P1; a 8.466, b 11.166, c 16.838, α 79.7, β 82.8, γ 67.7
Er 0.089 0.453 0.367
Er 0.233 0.285 0.140
Er 0.739 0.794 0.088
Er 0.365 0.624 0.874
Er 0.374 0.098 0.918
Er 0.296 0.884 0.640
Er 0.580 0.455 0.367
Er 0.718 0.286 0.139
Er 0.231 0.792 0.086
Er 0.881 0.624 0.872
Er 0.876 0.096 0.918
Er 0.807 0.883 0.640
Bi 0.758 0.103 0.356
Bi 0.890 0.495 0.063
Bi 0.879 0.958 0.185
Bi 0.175 0.191 0.527
Bi 0.722 0.713 0.301
Bi 0.932 0.303 0.277
Bi 0.082 0.113 0.060
Bi 0.063 0.592 0.186
Bi 0.933 0.699 0.481
Bi 0.812 0.423 0.516
Bi 0.471 0.530 0.655
Bi 0.524 0.784 0.954
Bi 0.045 0.307 0.820
Bi 0.269 0.102 0.354
Bi 0.622 0.695 0.733
Bi 0.977 0.530 0.656
Bi 0.425 0.104 0.705
Bi 0.568 0.926 0.491
Bi 0.379 0.956 0.184
Bi 0.677 0.191 0.528
Bi 0.220 0.716 0.302
Bi 0.584 0.109 0.059
Bi 0.557 0.594 0.185
Bi 0.433 0.700 0.481
Bi 0.314 0.420 0.518
Bi 0.225 0.944 0.821
Bi 0.222 0.396 0.940
Bi 0.546 0.306 0.819
Bi 0.726 0.945 0.821
Bi 0.067 0.928 0.488
Bi 0.924 0.106 0.705
Bi 0.717 0.399 0.939
Sb 0.019 0.789 0.954
Sb 0.389 0.496 0.062
Sb 0.434 0.301 0.279
Sb 0.125 0.692 0.731
Er has 10 or 11 neighbours at 3.04–4.25 Å (uncounted ones from 3.80); Bi has 4 to 8 neighbours at 3.06–3.91 Å (uncounted ones from 3.30); Sb has 5 to 8 neighbours at 3.04–3.23 Å (uncounted ones from 3.30).
Volume 30.13 Å³/atom. Energy +14.7 meV/atom.

S35, with 48 atoms in the cell that was calculated:
P1; a 8.485, b 11.250, c 16.833, α 99.0, β 97.2, γ 112.1
Er 0.987 0.556 0.367
Er 0.993 0.679 0.136
Er 0.480 0.175 0.091
Er 0.281 0.879 0.876
Er 0.290 0.374 0.905
Er 0.597 0.614 0.641
Er 0.505 0.558 0.367
Er 0.507 0.680 0.136
Er 0.990 0.172 0.089
Er 0.789 0.880 0.879
Er 0.791 0.377 0.904
Er 0.091 0.615 0.642
Bi 0.162 0.902 0.360
Bi 0.181 0.025 0.195
Bi 0.696 0.855 0.542
Bi 0.104 0.300 0.312
Bi 0.620 0.464 0.047
Bi 0.865 0.383 0.184
Bi 0.917 0.344 0.493
Bi 0.309 0.615 0.504
Bi 0.965 0.813 0.736
Bi 0.960 0.697 0.946
Bi 0.401 0.145 0.812
Bi 0.672 0.903 0.358
Bi 0.597 0.537 0.816
Bi 0.584 0.079 0.666
Bi 0.244 0.397 0.680
Bi 0.552 0.114 0.475
Bi 0.328 0.866 0.075
Bi 0.694 0.027 0.193
Bi 0.183 0.856 0.543
Bi 0.601 0.295 0.309
Bi 0.288 0.687 0.275
Bi 0.122 0.468 0.048
Bi 0.364 0.386 0.186
Bi 0.426 0.344 0.493
Bi 0.467 0.811 0.736
Bi 0.464 0.699 0.946
Bi 0.904 0.145 0.814
Bi 0.083 0.084 0.664
Bi 0.101 0.538 0.816
Bi 0.055 0.123 0.473
Bi 0.745 0.395 0.683
Bi 0.660 0.094 0.955
Sb 0.828 0.867 0.073
Sb 0.790 0.691 0.275
Sb 0.164 0.096 0.953
Sb 0.812 0.618 0.506
Er has 10 or 11 neighbours at 3.06–4.25 Å (uncounted ones from 3.79); Bi has 4 to 8 neighbours at 3.10–3.94 Å (uncounted ones from 3.27); Sb has 5 to 8 neighbours at 3.06–3.28 Å (uncounted ones from 3.27).
Volume 29.98 Å³/atom. Energy +14.9 meV/atom.

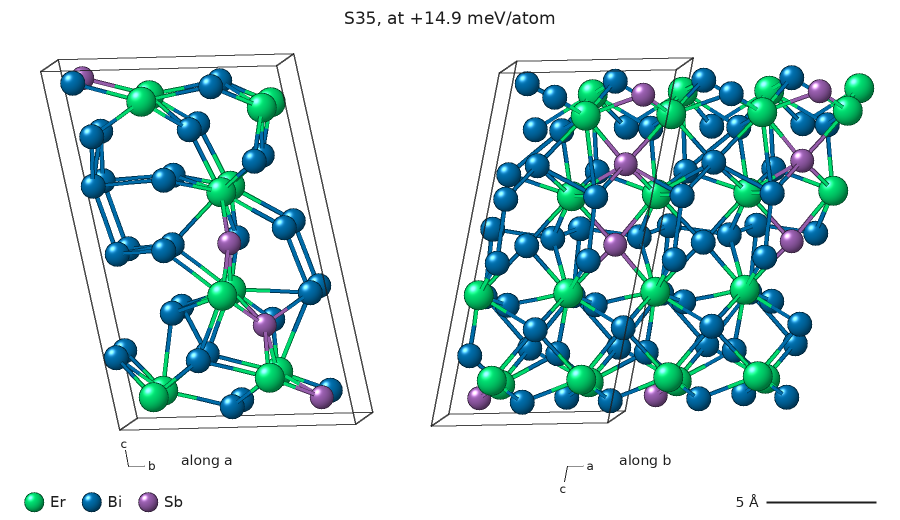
S35, at +14.9 meV/atom, seen along a (left) and along b (right), with its conventional cell outlined.

S46, with 48 atoms in the cell that was calculated:
P1; a 8.462, b 11.169, c 17.111, α 85.1, β 75.8, γ 67.8
Er 0.902 0.547 0.635
Er 0.680 0.760 0.868
Er 0.640 0.281 0.919
Er 0.646 0.044 0.139
Er 0.182 0.542 0.077
Er 0.654 0.824 0.351
Er 0.404 0.547 0.635
Er 0.180 0.761 0.869
Er 0.151 0.281 0.916
Er 0.159 0.045 0.142
Er 0.687 0.543 0.077
Er 0.160 0.824 0.353
Bi 0.208 0.920 0.652
Bi 0.037 0.096 0.814
Bi 0.870 0.753 0.490
Bi 0.736 0.315 0.703
Bi 0.519 0.723 0.726
Bi 0.291 0.976 0.932
Bi 0.858 0.452 0.819
Bi 0.975 0.028 0.509
Bi 0.749 0.510 0.481
Bi 0.852 0.008 0.278
Bi 0.042 0.854 0.057
Bi 0.977 0.359 0.179
Bi 0.607 0.274 0.351
Bi 0.796 0.726 0.173
Bi 0.243 0.267 0.347
Bi 0.056 0.581 0.289
Bi 0.711 0.918 0.651
Bi 0.542 0.094 0.814
Bi 0.377 0.752 0.491
Bi 0.235 0.316 0.701
Bi 0.021 0.721 0.726
Bi 0.790 0.975 0.934
Bi 0.360 0.453 0.818
Bi 0.602 0.260 0.531
Bi 0.240 0.524 0.481
Bi 0.539 0.851 0.056
Bi 0.481 0.354 0.169
Bi 0.570 0.575 0.287
Bi 0.096 0.259 0.530
Bi 0.473 0.029 0.512
Bi 0.296 0.721 0.176
Bi 0.858 0.229 0.054
Sb 0.480 0.581 0.948
Sb 0.344 0.235 0.056
Sb 0.981 0.582 0.946
Sb 0.355 0.004 0.278
Er has 9 to 12 neighbours at 3.04–4.25 Å (uncounted ones from 3.77); Bi has 5 to 8 neighbours at 2.97–3.97 Å (uncounted ones from 3.28); Sb has 5 or 7 neighbours at 2.97–3.20 Å (uncounted ones from 3.27).
Volume 30.23 Å³/atom. Energy +15.5 meV/atom.

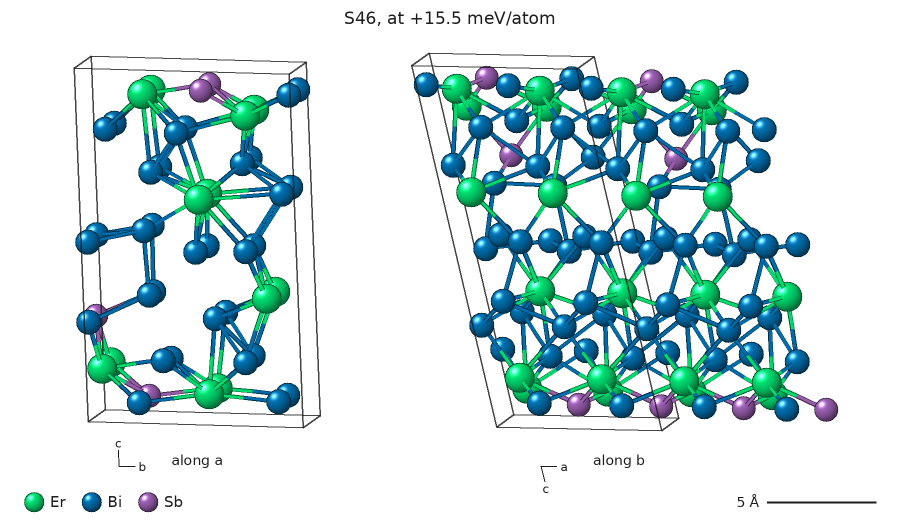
S46, at +15.5 meV/atom, seen along a (left) and along b (right), with its conventional cell outlined.

The lowest state's formation energy from the elements is -0.463 eV per atom. It lies at +55.1 meV/atom against the lowest mixture of the competing phases that were tried. At 0 K in this potential, Er3Bi8Sb is unstable against decomposition into Er3Bi2Sb and Bi. In this potential, at 100, 200, 300, 450, 600, 750 and 900 K Er3Bi8Sb is unstable, and would split into Bi and Er3Bi2Sb.
